# Inelastic neutron scattering: Tb2H5Cl, polymorph S2

The nominal charges in Tb2H5Cl are Tb +3, H -1 and Cl -1.

The phonons here are calculated in the learned interatomic potential that was used for the structure search.

A neutron that creates a phonon loses that phonon's energy, so the scattering at each momentum transfer Q maps the spectrum. For one mode of angular frequency ω and eigenvector e, the strength is |Σ b·exp(−Q·U·Q/2)·(Q·e)/√m|²·(n + 1)·ħ/(2ω). Σ runs over the primitive cell's N atoms, b is the natural element's coherent scattering length in pymatgen's table, U the atom's mean square displacement, m its mass and n the mode's occupation. The dynamical matrix is taken at Q with the atoms' positions in its phases, so e already holds the phase factor through which the atoms interfere. S(Q, E) is the sum of the strengths in an energy bin, averaged over the directions of Q, and divided by N and by the bin's width. Modes under 0.1 THz are left out.

## Polymorph S2

The phonons are the learned potential's, from a supercell of 3408 atoms. In each of 40 shells of Q, 0.25 1/Å thick, 100 vectors were drawn at random. The table gives S(Q, E) in thousandths of fm² per meV and atom, averaged over ranges of Q in 1/Å. Empty rows are skipped. Below the optical modes the scattering comes from few of the vectors, and is the least sure. Warming fills the low modes, but its thermal factor also weakens every one-phonon line, so the warm spectrum can lie under the cold one at high energies.

| Energy (meV) | 20 K, Q 0 to 2 | 20 K, Q 2 to 4 | 20 K, Q 4 to 6 | 20 K, Q 6 to 8 | 20 K, Q 8 to 10 | 300 K, Q 2 to 10 |
| --- | --- | --- | --- | --- | --- | --- |
| 0.0 to 2.6 | 0.4 | 4.9 | 5.6 | 13.8 | 24.5 | 85.1 |
| 2.6 to 5.2 | 0.6 | 6.3 | 11.1 | 19.5 | 35.3 | 84.8 |
| 5.2 to 7.7 | 0.8 | 10.8 | 18.4 | 37.2 | 57.7 | 99.1 |
| 7.7 to 10.3 | 1.9 | 17.9 | 42.1 | 79.2 | 102.4 | 149.8 |
| 10.3 to 12.9 | 2.8 | 23.8 | 65.1 | 101.9 | 151.6 | 174.7 |
| 12.9 to 15.5 | 2.1 | 18.3 | 48.4 | 76.4 | 124.8 | 120.1 |
| 15.5 to 18.1 | 1.2 | 10.5 | 28.6 | 44.0 | 76.7 | 62.7 |
| 18.1 to 20.7 | 3.6 | 24.6 | 61.7 | 107.4 | 156.1 | 114.8 |
| 20.7 to 23.2 | 4.5 | 26.2 | 70.4 | 121.1 | 186.3 | 123.9 |
| 23.2 to 25.8 | 4.3 | 20.8 | 58.0 | 107.0 | 153.2 | 95.5 |
| 28.4 to 31.0 | 3.0 | 17.3 | 45.3 | 87.3 | 136.0 | 73.2 |
| 31.0 to 33.6 | 0.8 | 6.1 | 14.3 | 24.1 | 33.5 | 19.5 |
| 33.6 to 36.1 | 0.2 | 1.7 | 3.4 | 5.5 | 5.5 | 3.9 |
| 36.1 to 38.7 | 0.0 | 0.9 | 2.1 | 2.3 | 1.7 | 1.6 |
| 38.7 to 41.3 | 0.0 | 1.2 | 1.7 | 1.9 | 1.5 | 1.4 |
| 41.3 to 43.9 | 0.1 | 3.2 | 5.1 | 5.2 | 5.8 | 4.2 |
| 43.9 to 46.5 | 0.2 | 5.7 | 10.5 | 9.4 | 10.1 | 7.6 |
| 46.5 to 49.1 | 0.4 | 8.4 | 14.8 | 14.8 | 12.1 | 10.5 |
| 49.1 to 51.6 | 0.5 | 10.5 | 15.4 | 17.3 | 14.5 | 11.9 |
| 51.6 to 54.2 | 0.7 | 10.5 | 19.0 | 18.7 | 15.1 | 12.8 |
| 54.2 to 56.8 | 0.3 | 3.9 | 5.0 | 6.9 | 6.2 | 4.4 |
| 56.8 to 59.4 | 0.2 | 2.2 | 3.1 | 3.3 | 2.7 | 2.3 |
| 59.4 to 62.0 | 0.1 | 2.5 | 3.5 | 3.4 | 2.8 | 2.6 |
| 62.0 to 64.6 | 0.2 | 3.7 | 5.9 | 6.0 | 5.0 | 4.3 |
| 64.6 to 67.1 | 0.9 | 10.6 | 19.0 | 21.6 | 19.8 | 14.4 |
| 67.1 to 69.7 | 0.4 | 4.8 | 7.3 | 9.6 | 7.3 | 5.9 |
| 69.7 to 72.3 | 0.7 | 7.8 | 12.5 | 16.8 | 16.9 | 11.0 |
| 72.3 to 74.9 | 1.1 | 11.7 | 20.2 | 26.1 | 23.8 | 16.8 |
| 74.9 to 77.5 | 1.0 | 10.9 | 16.9 | 20.7 | 20.1 | 14.1 |
| 77.5 to 80.0 | 0.6 | 5.7 | 9.1 | 11.8 | 10.0 | 7.4 |
| 80.0 to 82.6 | 0.8 | 9.2 | 17.0 | 19.1 | 17.2 | 13.0 |
| 82.6 to 85.2 | 1.7 | 19.7 | 29.2 | 34.6 | 29.2 | 23.7 |
| 85.2 to 87.8 | 0.7 | 7.9 | 11.7 | 13.4 | 13.1 | 9.6 |
| 87.8 to 90.4 | 1.3 | 19.5 | 30.7 | 37.0 | 35.0 | 26.4 |
| 90.4 to 93.0 | 0.9 | 11.3 | 18.0 | 21.7 | 22.5 | 15.7 |
| 93.0 to 95.5 | 1.4 | 11.3 | 21.0 | 25.2 | 22.4 | 16.9 |
| 95.5 to 98.1 | 1.8 | 15.1 | 27.7 | 32.8 | 28.8 | 22.1 |
| 98.1 to 100.7 | 1.6 | 11.7 | 21.0 | 24.9 | 23.7 | 16.9 |
| 100.7 to 103.3 | 1.0 | 8.4 | 15.5 | 20.8 | 19.1 | 13.9 |
| 103.3 to 105.9 | 0.5 | 5.4 | 10.4 | 11.6 | 10.4 | 8.3 |
| 105.9 to 108.4 | 1.0 | 9.8 | 20.6 | 24.8 | 21.8 | 16.6 |
| 108.4 to 111.0 | 0.8 | 7.5 | 15.0 | 17.8 | 16.6 | 12.4 |
| 111.0 to 113.6 | 2.0 | 14.8 | 30.3 | 39.4 | 35.2 | 25.9 |
| 113.6 to 116.2 | 2.3 | 14.3 | 27.3 | 34.5 | 31.5 | 23.4 |
| 116.2 to 118.8 | 2.6 | 15.4 | 32.1 | 38.0 | 34.6 | 26.2 |
| 118.8 to 121.4 | 2.2 | 11.3 | 22.8 | 27.7 | 25.3 | 18.8 |
| 121.4 to 123.9 | 3.6 | 15.8 | 32.3 | 43.1 | 36.5 | 27.5 |
| 123.9 to 126.5 | 3.5 | 10.4 | 26.6 | 32.8 | 28.7 | 21.1 |
| 126.5 to 129.1 | 0.9 | 2.0 | 5.9 | 7.2 | 6.6 | 4.6 |
| 131.7 to 134.3 | 0.3 | 1.1 | 2.3 | 3.9 | 3.6 | 2.3 |
| 134.3 to 136.8 | 2.2 | 12.0 | 21.5 | 34.9 | 30.7 | 21.2 |
| 136.8 to 139.4 | 0.4 | 1.7 | 4.5 | 7.0 | 6.1 | 4.1 |
| 139.4 to 142.0 | 1.1 | 7.3 | 18.3 | 25.1 | 22.1 | 15.6 |
| 142.0 to 144.6 | 1.3 | 11.0 | 20.2 | 30.6 | 31.8 | 20.0 |
| 144.6 to 147.2 | 1.0 | 5.7 | 12.8 | 19.1 | 17.7 | 11.8 |
| 147.2 to 149.8 | 1.6 | 10.6 | 17.8 | 24.1 | 22.6 | 16.1 |
| 149.8 to 152.3 | 0.2 | 1.0 | 1.6 | 2.0 | 1.4 | 1.3 |
| 152.3 to 154.9 | 0.0 | 0.0 | 0.0 | 0.0 | 0.0 | 0.0 |
| 154.9 to 157.5 | 1.7 | 10.2 | 26.7 | 30.7 | 31.8 | 20.9 |
| 157.5 to 160.1 | 2.7 | 8.8 | 21.3 | 25.6 | 27.3 | 17.5 |
| 160.1 to 162.7 | 0.2 | 1.4 | 2.8 | 3.7 | 3.0 | 2.3 |
| 162.7 to 165.2 | 4.3 | 21.0 | 47.8 | 60.0 | 57.9 | 39.2 |
| 165.2 to 167.8 | 3.3 | 19.8 | 41.9 | 51.3 | 49.1 | 33.5 |
| 167.8 to 170.4 | 1.9 | 9.3 | 19.3 | 23.1 | 23.5 | 15.4 |
| 170.4 to 173.0 | 4.5 | 13.7 | 35.2 | 45.1 | 42.0 | 28.1 |
| 173.0 to 175.6 | 4.5 | 16.4 | 39.9 | 52.0 | 49.9 | 32.5 |
| 175.6 to 178.2 | 0.4 | 1.8 | 3.8 | 4.7 | 3.9 | 2.8 |

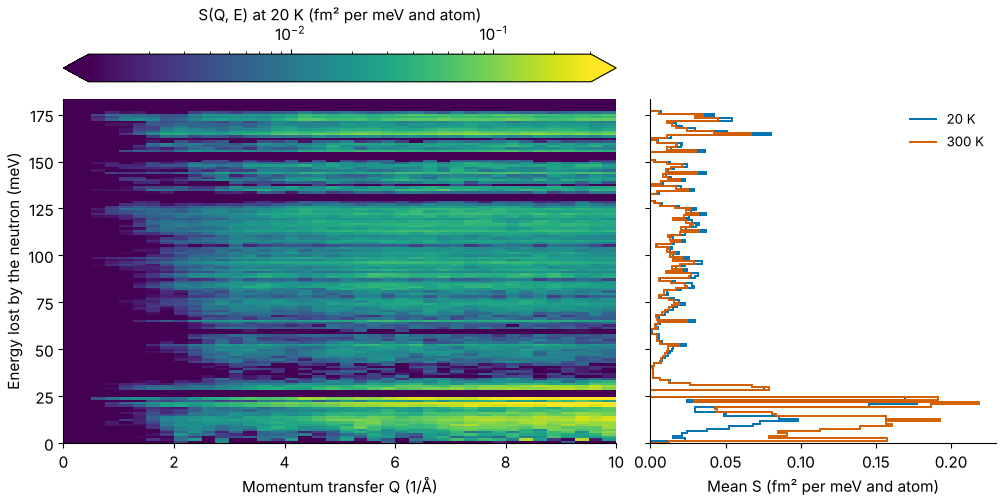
The coherent one-phonon scattering by a powder of S2 at 20 K (left, on a logarithmic scale), and its mean over Q from 2 to 10 1/Å at two temperatures (right). The speckle comes from sampling 100 vectors in each shell of Q.

These are the peaks of the mean spectrum at 20 K. A peak is a bin, 1.29 meV wide, that stands over three combined standard errors above the dip between it and any higher one. The search starts after the first bin that lies wholly above 0.1 THz, and at most the ten highest are listed.

| Energy (meV) | THz | S (fm² per meV and atom) | Standard error of S over ten batches of directions |
| --- | --- | --- | --- |
| 12.3 | 2.97 | 0.0980 | ±0.0015 |
| 21.3 | 5.15 | 0.1776 | ±0.0036 |
| 23.9 | 5.78 | 0.1695 | ±0.0042 |
| 29.0 | 7.02 | 0.0757 | ±0.0017 |
| 113.0 | 27.31 | 0.0370 | ±0.0007 |
| 122.0 | 29.50 | 0.0367 | ±0.0006 |
| 143.9 | 34.81 | 0.0367 | ±0.0012 |
| 164.6 | 39.80 | 0.0799 | ±0.0015 |
| 172.3 | 41.67 | 0.0544 | ±0.0008 |
| 174.9 | 42.30 | 0.0426 | ±0.0014 |

## Limits

As a test, six supercells were drawn from the harmonic phonons' own distribution of displacements, with zero-point motion. This is the rms force that the harmonic constants miss in them, as a share of the whole, at the first of 100, 300 and 600 K where it passes 40%. The test's supercell is smaller than the phonons', and has harmonic constants of its own. A large share need not shift an element's mean frequency much.

| T (K) | All atoms of S2 | H | Cl | Tb |
| --- | --- | --- | --- | --- |
| 600 | 40% | 38% | 34% | 43% |

The bars cover the sampling alone. Incoherent scattering, absorption, scattering by several phonons and the modes' widths are left out, as is which Q and E an instrument can reach. For Tb in S2 43% of the rms force isn't harmonic at 600 K, so that element's motion is rough from there. No separate long-range electric term is added to the phonons, so the splitting of longitudinal from transverse optical modes is missing at Γ and rough near it. Ordinary hydrogen scatters mostly incoherently, so a measured spectrum would follow its own motion instead.
